# The vibrations of MnSn4HN3

The nominal charges in MnSn4HN3 are Mn +2, Sn +2, H -1 and N -3. These are the harmonic vibrations of its low states, in a learned interatomic potential.

## S1, at 0.0 meV/atom

Harmonic phonons, in a supercell of 63 atoms: the mean frequency is 12.58 THz and the highest 99.34 THz.
At Γ, in THz: 0.00 0.00 0.00 1.54 1.96 2.15 2.37 2.44 3.64 3.78 3.87 4.47 5.14 5.96 7.02 11.05 12.85 13.59 14.11 14.48 14.92 15.46 16.01 18.37 25.73 28.30 99.33
At the few wave vectors tested for instability, no mode lies below 0.3i THz.
The zero-point energy is 78.0 meV/atom. The vibrational free energy is 34.3 meV/atom at 300 K and -216.7 at 900 K, with entropies of 3.20 and 6.08 k per atom.

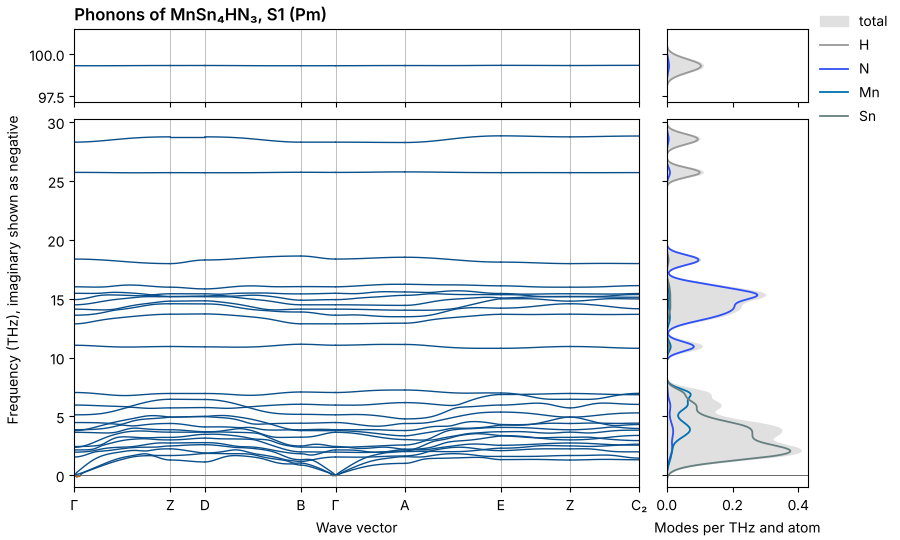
The phonon dispersion of S1, the lowest state, and its density of states by element, from finite displacements in a supercell of 432 atoms in the learned potential, with no splitting of longitudinal and transverse optical modes at Γ (the frequency axis is broken). A branch dips to 0.13i THz, but only where it is interpolated: at the wave vectors that the supercell holds, none is imaginary. The top tenth of the frequency range, which ends near 99.3 THz, is 94% H by kinetic energy, and the lowest 15% of the modes are 92% Sn.

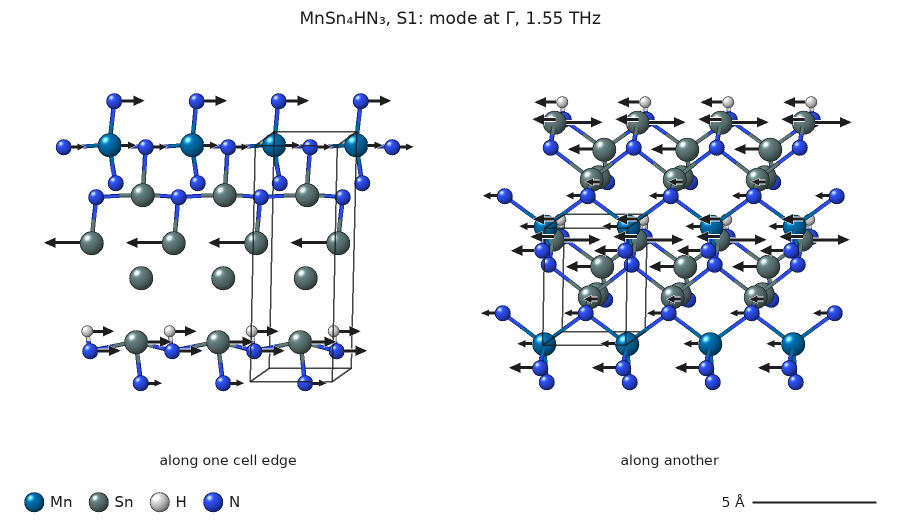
The lowest optical mode at Γ, in S1: 1.55 THz (52 cm⁻¹). By kinetic energy it is 91% Sn. The arrows give the atoms' displacements, much enlarged and seen along two edges of the cell. Those under 15% of the largest are left out.

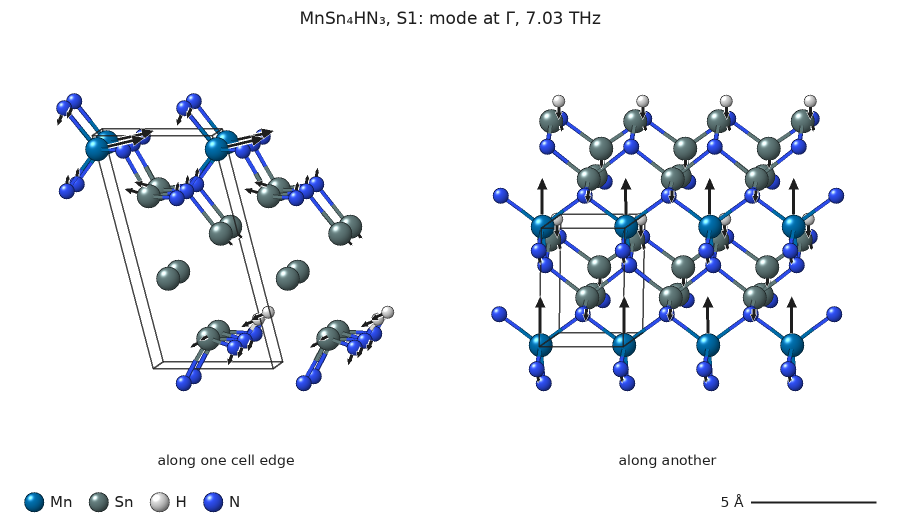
The mode at Γ in which Mn carries most of the motion, in S1: 7.03 THz (234 cm⁻¹). By kinetic energy it is 66% Mn and 31% Sn. The arrows give the atoms' displacements, much enlarged and seen along two edges of the cell. Those under 15% of the largest are left out.

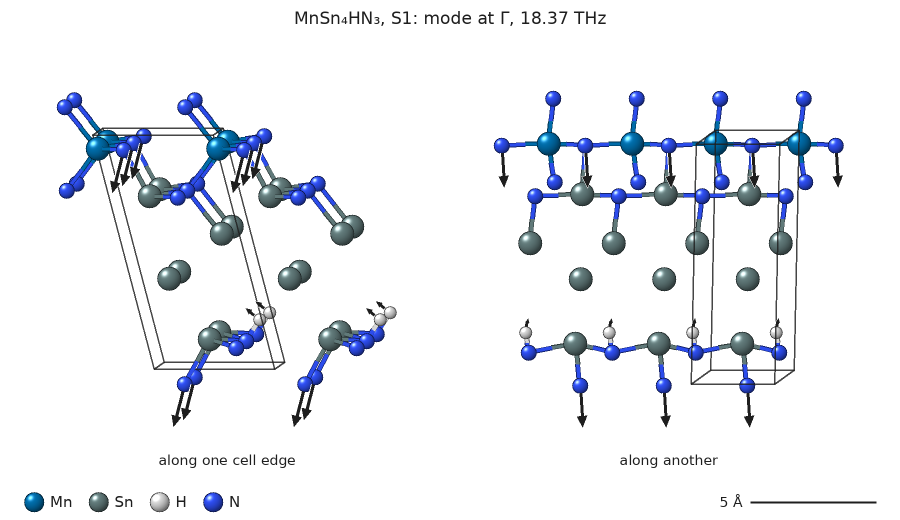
The mode at Γ in which N carries most of the motion, in S1: 18.37 THz (613 cm⁻¹). By kinetic energy it is 93% N. The arrows give the atoms' displacements, much enlarged and seen along two edges of the cell. Those under 15% of the largest are left out.

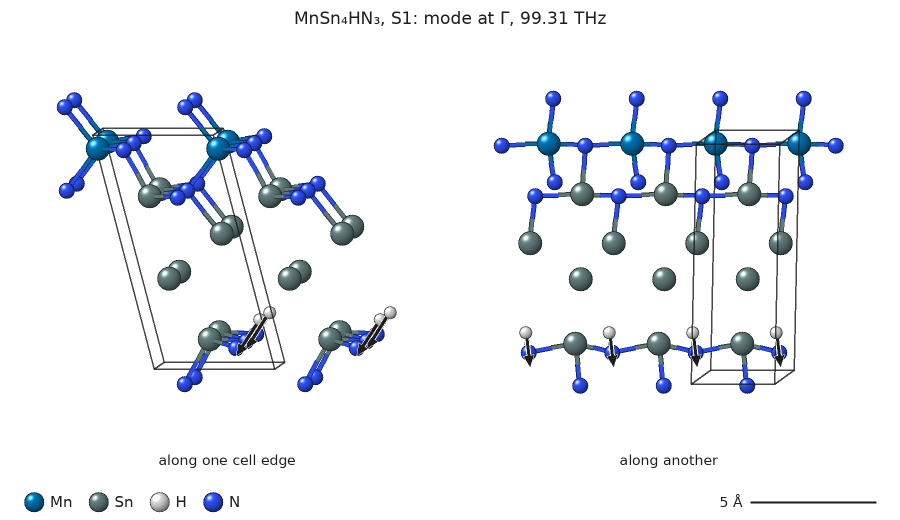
The highest mode at Γ, in S1: 99.31 THz (3313 cm⁻¹). By kinetic energy it is 94% H. The arrows give the atoms' displacements, much enlarged and seen along two edges of the cell. Those under 15% of the largest are left out.

## S10, at +5.7 meV/atom

Harmonic phonons, in a supercell of 108 atoms: the mean frequency is 12.44 THz and the highest 100.53 THz.
At the few wave vectors tested for instability, no mode lies below 0.3i THz.
The zero-point energy is 77.2 meV/atom. The vibrational free energy is 31.0 meV/atom at 300 K and -226.0 at 900 K, with entropies of 3.32 and 6.19 k per atom.

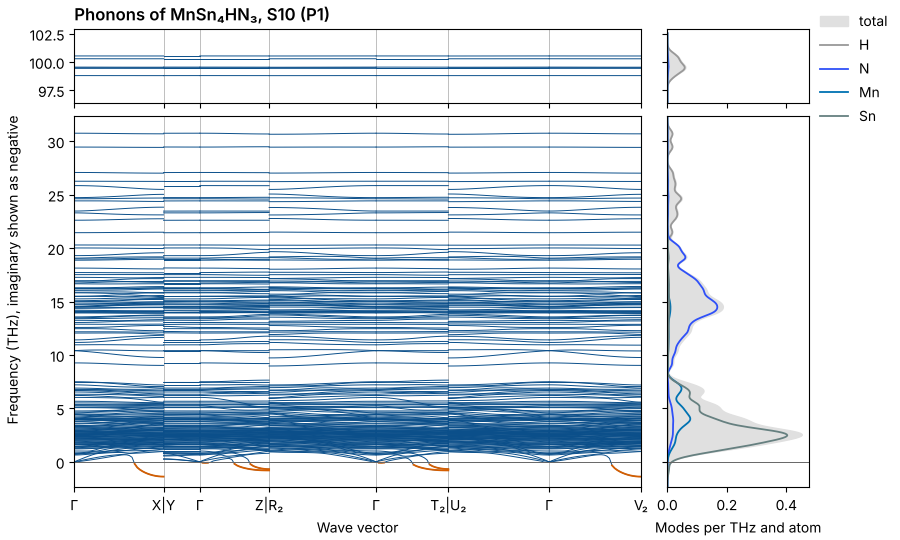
The phonon dispersion of S10, at +5.7 meV/atom, and its density of states by element, from finite displacements in a supercell of 864 atoms in the learned potential, with no splitting of longitudinal and transverse optical modes at Γ (the frequency axis is broken). Branches fall to 1.38i THz, and 0.2% of all modes lie below 0.3i THz, so it is dynamically unstable. The top tenth of the frequency range, which ends near 100.5 THz, is 93% H by kinetic energy.

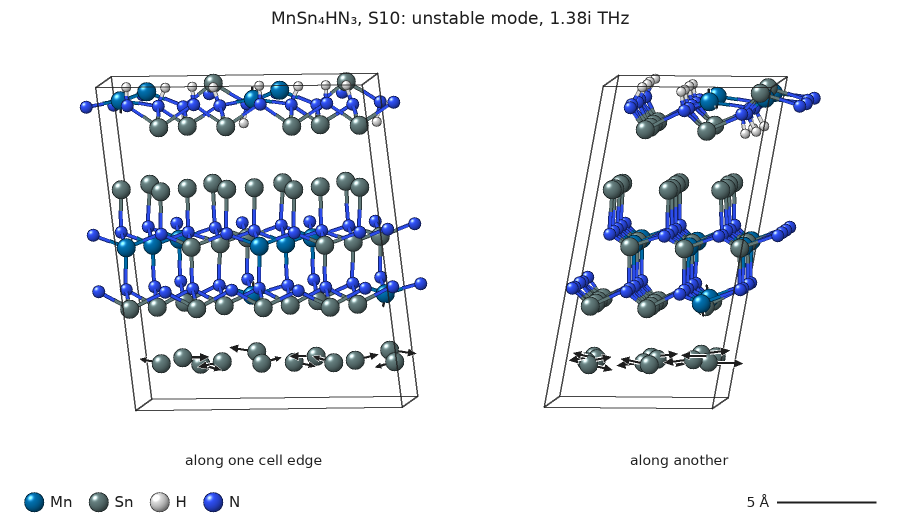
The softest mode of S10 among the wave vectors that the supercell holds, 1.38i THz at q = (0.5, 0, 0) in the primitive cell's axes, which is 99% Sn by kinetic energy. Moved along it and relaxed, the structure fell by 0.5 meV/atom. The arrows give the atoms' displacements, much enlarged and seen along two edges of the cell. Those under 15% of the largest are left out.

## S34, at +8.4 meV/atom

Harmonic phonons, in a supercell of 108 atoms: the mean frequency is 12.49 THz and the highest 100.50 THz.
At the few wave vectors tested for instability, no mode lies below 0.3i THz.
The zero-point energy is 77.5 meV/atom. The vibrational free energy is 31.0 meV/atom at 300 K and -226.4 at 900 K, with entropies of 3.33 and 6.20 k per atom.

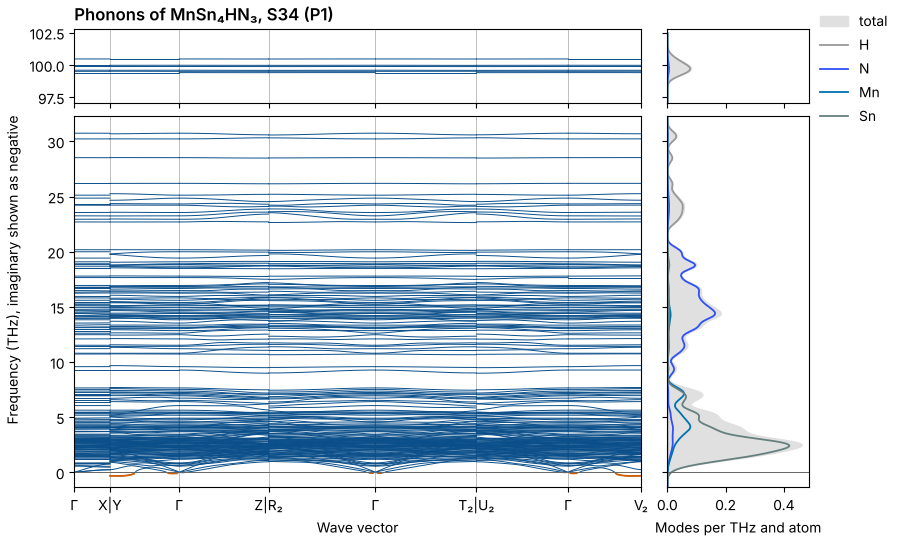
The phonon dispersion of S34, at +8.4 meV/atom, and its density of states by element, from finite displacements in a supercell of 864 atoms in the learned potential, with no splitting of longitudinal and transverse optical modes at Γ (the frequency axis is broken). Branches fall to 0.33i THz, though under 0.05% of the mesh's modes lie below 0.3i THz, so it is dynamically unstable. The top tenth of the frequency range, which ends near 100.5 THz, is 93% H by kinetic energy.

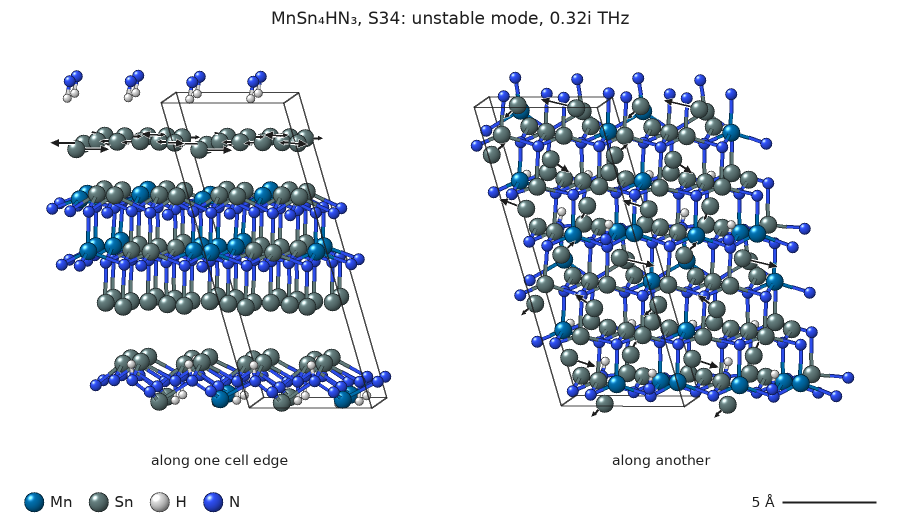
The softest mode of S34 among the wave vectors that the supercell holds, 0.32i THz at q = (0, 0.5, 0.5) in the primitive cell's axes, which is 99% Sn by kinetic energy. Moved along it and relaxed, the structure fell by 0.1 meV/atom. The arrows give the atoms' displacements, much enlarged and seen along two edges of the cell. Those under 15% of the largest are left out.
